# Bound pairs of defects: Yb2Os3S8O24, polymorph S10

The nominal charges in Yb2Os3S8O24 are Yb +2, Os +4, S +4 and O -2.

Defects of opposite charge attract, and two antisites that undo each other can sit side by side. So the cheapest neutral exchanges or pairs of vacancies were put in one cell and relaxed, the first on its chosen site and the second on the nearest site of its kind. A vacancy near its own interstitial wasn't tried. Such a pair may heal, but where it doesn't it can be much cheaper than the two apart. Such a cell is neutral, but its dipole still meets its images. That is taken away as for two point charges, of the size that the two have when apart, in the static permittivity, and half of it joins the error bar, taken at their nominal charges if those are larger.

The supercell of 74 atoms, the settings of VASP's r²SCAN+rVV10+U, the formation energy and the crystal's chemical potentials are those of the native point defects. There the perfect cell's energy was −966.7634 eV, and the band edges gave E_v = 2.451 eV and a gap of 0.91 eV.

## The Os-on-S antisite with the S-on-Os antisite

The two sites are 3.30 Å apart in the perfect crystal. VASP printed this energy after each step of the relaxation, in eV, and then these last iterations.

```
   1 F= -.94564270E+03 E0= -.94563830E+03  d E =-.878280E-02  mag=     2.0074
   1 F= -.95980757E+03 E0= -.95980757E+03  d E =-.959808E+03  mag=     2.0000
   2 F= -.96069361E+03 E0= -.96069361E+03  d E =-.960694E+03  mag=     2.0000
   3 F= -.96158727E+03 E0= -.96158727E+03  d E =-.961587E+03  mag=     2.0000
   4 F= -.96228877E+03 E0= -.96228877E+03  d E =-.962289E+03  mag=     2.0000
   5 F= -.96148238E+03 E0= -.96148238E+03  d E =-.961482E+03  mag=     2.0000
   6 F= -.96256734E+03 E0= -.96256734E+03  d E =-.962567E+03  mag=     2.0000
   7 F= -.96256320E+03 E0= -.96256320E+03  d E =-.962563E+03  mag=     2.0000
   8 F= -.96210375E+03 E0= -.96210375E+03  d E =-.962104E+03  mag=     2.0000
   9 F= -.96281415E+03 E0= -.96281415E+03  d E =-.962814E+03  mag=     2.0000
  10 F= -.96151964E+03 E0= -.96151964E+03  d E =-.961520E+03  mag=     2.0000
  11 F= -.96288093E+03 E0= -.96288093E+03  d E =-.962881E+03  mag=     2.0000
  12 F= -.96242384E+03 E0= -.96242384E+03  d E =-.962424E+03  mag=     2.0000
  13 F= -.96286984E+03 E0= -.96286984E+03  d E =-.962870E+03  mag=     2.0000
  14 F= -.96269453E+03 E0= -.96269453E+03  d E =-.962695E+03  mag=     2.0000
  15 F= -.96297431E+03 E0= -.96297431E+03  d E =-.962974E+03  mag=     2.0000
  16 F= -.96295761E+03 E0= -.96295761E+03  d E =-.962958E+03  mag=     2.0000
  17 F= -.96279265E+03 E0= -.96279265E+03  d E =-.962793E+03  mag=     2.0000
  18 F= -.96300739E+03 E0= -.96300739E+03  d E =-.963007E+03  mag=     2.0000
  19 F= -.96276981E+03 E0= -.96276981E+03  d E =-.962770E+03  mag=     2.0000
  20 F= -.96301776E+03 E0= -.96301776E+03  d E =-.963018E+03  mag=     2.0000
  21 F= -.96291995E+03 E0= -.96291995E+03  d E =-.962920E+03  mag=     2.0000
  22 F= -.96304576E+03 E0= -.96304576E+03  d E =-.963046E+03  mag=     2.0000
  23 F= -.96300776E+03 E0= -.96300776E+03  d E =-.963008E+03  mag=     2.0000
  24 F= -.96305427E+03 E0= -.96305427E+03  d E =-.963054E+03  mag=     2.0000
  25 F= -.96300347E+03 E0= -.96300347E+03  d E =-.963003E+03  mag=     2.0000
  26 F= -.96306124E+03 E0= -.96306124E+03  d E =-.963061E+03  mag=     2.0000
  27 F= -.96301026E+03 E0= -.96301026E+03  d E =-.963010E+03  mag=     2.0000
  28 F= -.96306396E+03 E0= -.96306396E+03  d E =-.963064E+03  mag=     2.0000
  29 F= -.96302466E+03 E0= -.96302466E+03  d E =-.963025E+03  mag=     2.0000
  30 F= -.96306626E+03 E0= -.96306626E+03  d E =-.963066E+03  mag=     2.0000
  31 F= -.96303470E+03 E0= -.96303470E+03  d E =-.963035E+03  mag=     2.0000
  32 F= -.96306556E+03 E0= -.96306556E+03  d E =-.963066E+03  mag=     2.0000
  33 F= -.96302761E+03 E0= -.96302761E+03  d E =-.963028E+03  mag=     2.0000
   1 F= -.96306805E+03 E0= -.96306805E+03  d E =-.318607E-54  mag=     2.0000
   1 F= -.96304937E+03 E0= -.96304937E+03  d E =-.291233E-60  mag=     2.0000
   1 F= -.96307118E+03 E0= -.96307118E+03  d E =-.698993E-56  mag=     2.0000

       N       E                     dE             d eps       ncg     rms          rms(c)
DAV:   1    -0.963071114034E+03   -0.96307E+03   -0.20032E-03   736   0.234E-01    0.317E-01
DAV:   2    -0.963071157037E+03   -0.43002E-04   -0.45164E-04   664   0.137E-01    0.345E-01
DAV:   3    -0.963071176508E+03   -0.19472E-04   -0.19559E-04   632   0.812E-02
   1 F= -.96307118E+03 E0= -.96307118E+03  d E =-.698993E-56  mag=     2.0000

  free  energy   TOTEN  =      -963.07117651 eV
  energy  without entropy=     -963.07117651  energy(sigma->0) =     -963.07117651
```

With the other k-point the same atoms gave this.

```
   1 F= -.96307814E+03 E0= -.96307814E+03  d E =-.646465E-30  mag=     2.0000
```

Among the native defects, the two relaxed states gave these values.

| State | E_defect − E_perfect (eV) | Far atoms' constant (V) | E_corr (eV) | E_f against the pure elements, at E_F = 0 (eV) |
|---|---|---|---|---|
| Os-on-S antisite at 0 | −41.521 | 0.000 | 0.000 | 2.69 |
| S-on-Os antisite at 0 | 45.385 | 0.000 | 0.000 | 1.18 |

The pair's cell lies −963.0712 − (−966.7634) = 3.692 eV from the perfect one, and its largest force ended at 0.194 eV/Å. The relaxation and the second sampling of k took 241 min of wall time on 16 CPU cores. Far apart the two are cheapest at charges 0 and 0, where they cost (−41.521) + (0.000) + (45.385) + (0.000) = 3.864 eV, counting each one's difference and its correction. Their binding energy is 3.864 − (3.692) = 0.17 ± 0.02 eV, where a positive value means that they attract. The error bar covers the k-points, the corrections and the three relaxations, and leaves out strain between images and the functional. An exchange adds and removes nothing, so the pair costs 3.69 eV under any conditions.

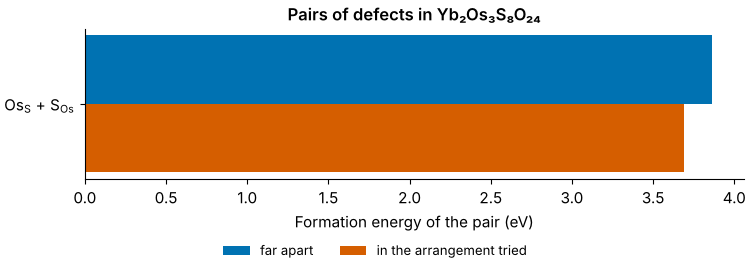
Each neutral pair's formation energy with its two defects far apart, and with the second on the nearest site of its kind to the first one's chosen site, which needn't be the closest pair in the crystal. The difference is their binding energy. A subscript is the site.

One arrangement of each pair was tried: the first defect on its chosen site, and the second on the nearest to that, which needn't be its own best. Another may bind more strongly.

## Warnings and later runs



Further known sources of error: a numerical error that none of the above covers.
